# Piezoelectricity, polarisation and second harmonics: YScAl16Hg2O28, polymorph F2

The nominal charges in YScAl16Hg2O28 are Y +3, Sc +3, Al +3, Hg +1 and O -2.

The state of this polymorph that was run is F2-1.

## Strained cells

The point group 1 has no inversion centre, so a strain can polarise the crystal. The relaxed cell was strained in each of the six ways, in both senses, with the atoms held at their fractional places. Each cell gave its polarisation as a Berry phase, its stress and its forces, in r²SCAN+rVV10 in our DFT code, on a mesh of 4×4×3 k-points. Shears are engineering strains, and a positive stress is a tension. The phases are along the cell's three vectors, in cycles, and only their changes mean anything. For each cell our DFT code printed the axis, the mesh, and the electronic, ionic and total phases, and returned the stress in GPa, as xx, yy, zz, yz, xz and xy, and the forces in eV/Å:

```
strain xx +1%
b1 4×4×3 -0.36774006 129.60530008 129.23756001
b2 4×4×3 0.66850174 140.94815281 141.61665455
b3 4×4×3 0.90796372 135.45604482 136.36400854
stress 3.8367 1.1683 0.9235 -0.0484 0.1110 -0.0075
O1 -0.06744 0.03651 0.12280
O2 -0.00803 0.00809 -0.00209
O3 0.02758 -0.00722 0.04403
O4 -0.04501 0.00173 -0.05209
O5 -0.12295 0.02846 -0.08724
O6 -0.08971 0.03318 -0.07545
O7 0.01464 0.01437 0.02835
O8 -0.00864 0.01793 0.00875
O9 -0.04273 0.01533 0.09823
O10 -0.03586 0.02558 0.06531
O11 -0.00498 -0.01596 -0.04610
O12 -0.02250 0.02587 0.00755
O13 -0.05081 -0.00243 0.00986
O14 0.03151 -0.01710 -0.00028
O15 0.05612 0.05030 0.01474
O16 0.00636 0.00145 0.02289
O17 0.00254 0.02571 0.03050
O18 -0.01997 0.01944 -0.07979
O19 0.05210 0.07666 0.02259
O20 -0.02135 -0.01123 -0.03244
O21 -0.04081 0.03643 0.01537
O22 -0.07413 0.04350 -0.06683
O23 -0.04424 0.02339 -0.03093
O24 -0.07635 -0.01141 0.02181
O25 0.08601 0.00684 -0.03419
O26 -0.10120 -0.00526 -0.00945
O27 -0.06546 0.04152 -0.10904
O28 0.01372 0.01693 -0.01567
Al1 0.06654 -0.06369 0.16388
Al2 -0.01926 0.00129 -0.04011
Al3 -0.01986 0.02858 -0.05837
Al4 0.05661 -0.06248 0.06380
Al5 0.10707 -0.06275 -0.06455
Al6 -0.02429 -0.01228 -0.08100
Al7 0.04006 0.01695 0.07518
Al8 0.02453 0.03453 -0.01183
Al9 -0.01537 -0.03075 -0.12894
Al10 0.03739 -0.08959 0.13420
Al11 -0.05080 -0.02313 0.03053
Al12 -0.01003 -0.02847 0.02348
Al13 0.12532 -0.05676 0.04343
Al14 0.13070 -0.01763 -0.04379
Al15 0.02822 -0.06822 0.03254
Al16 0.08367 -0.02551 0.03861
Sc1 0.06236 -0.03038 -0.04580
Y1 0.04723 0.02923 -0.00275
Hg1 -0.00642 0.01709 0.01124
Hg2 -0.01207 -0.03463 -0.01093

strain xx -1%
b1 4×4×3 -0.36153895 129.60530008 129.24376112
b2 4×4×3 0.67263698 140.94815281 141.62078979
b3 4×4×3 0.91037919 135.45604482 136.36642401
stress -3.9790 -1.1423 -0.9067 0.0561 -0.1287 -0.0066
O1 0.08353 -0.04158 -0.12454
O2 0.00804 -0.00839 0.00961
O3 -0.03289 0.00916 -0.04244
O4 0.05525 -0.00488 0.05127
O5 0.12941 -0.03331 0.09851
O6 0.10583 -0.03741 0.07660
O7 -0.02092 -0.01217 -0.03467
O8 0.01897 -0.01679 -0.01075
O9 0.05489 -0.02055 -0.09684
O10 0.03182 -0.02341 -0.06542
O11 0.01191 0.02094 0.04832
O12 0.01847 -0.02522 -0.01091
O13 0.05940 0.00032 -0.01644
O14 -0.03459 0.02068 0.00200
O15 -0.05060 -0.05598 -0.01834
O16 -0.00918 -0.00002 -0.01692
O17 -0.00844 -0.02155 -0.03393
O18 0.02774 -0.02090 0.08329
O19 -0.04944 -0.08484 -0.02529
O20 0.02924 0.01042 0.03026
O21 0.03437 -0.03440 -0.01112
O22 0.08163 -0.04737 0.07611
O23 0.04235 -0.02160 0.03822
O24 0.07082 0.01267 -0.02141
O25 -0.08455 -0.01125 0.02762
O26 0.12184 0.00041 0.01342
O27 0.07775 -0.04634 0.10843
O28 -0.00698 -0.01893 0.01591
Al1 -0.07649 0.06931 -0.17667
Al2 0.02115 -0.00023 0.03820
Al3 0.02543 -0.03338 0.06405
Al4 -0.07154 0.06645 -0.06629
Al5 -0.12030 0.06554 0.06750
Al6 0.02511 0.01372 0.08519
Al7 -0.04680 -0.01786 -0.07889
Al8 -0.02613 -0.03704 0.01490
Al9 0.01600 0.03432 0.13087
Al10 -0.04436 0.09615 -0.14522
Al11 0.04664 0.02235 -0.03390
Al12 0.01557 0.03106 -0.02229
Al13 -0.14908 0.06155 -0.04960
Al14 -0.15019 0.02110 0.04826
Al15 -0.03698 0.07470 -0.03288
Al16 -0.09659 0.02890 -0.03890
Sc1 -0.06784 0.03215 0.04896
Y1 -0.05127 -0.03133 0.00005
Hg1 0.00644 -0.02080 -0.01347
Hg2 0.01553 0.03562 0.00961

strain yy +1%
b1 4×4×3 -0.36388632 129.60530008 129.24141375
b2 4×4×3 0.66627752 140.94815281 141.61443033
b3 4×4×3 0.90791227 135.45604482 136.36395709
stress 1.1759 4.4015 0.9071 0.0525 -0.0698 -0.0054
O1 0.03981 0.00170 0.07599
O2 0.00744 -0.00980 -0.08774
O3 0.01643 -0.03888 0.05419
O4 -0.00140 -0.03311 -0.03503
O5 0.05134 -0.08252 0.10446
O6 0.02594 0.05581 -0.01267
O7 0.02564 -0.01788 -0.01855
O8 0.06375 0.01202 -0.01945
O9 0.03053 -0.05561 0.06435
O10 0.05417 -0.03742 0.02965
O11 0.00349 0.19543 0.00364
O12 0.05754 -0.05098 -0.01687
O13 -0.00279 0.02466 -0.06468
O14 0.04169 0.01732 0.06609
O15 0.09282 -0.07540 -0.03827
O16 0.03107 0.08407 -0.06548
O17 0.02580 0.04683 0.00218
O18 0.03759 -0.02783 -0.00535
O19 0.08070 -0.15377 -0.07120
O20 0.00814 0.01444 -0.07114
O21 -0.00763 0.01352 0.01516
O22 0.05523 -0.04741 0.10500
O23 -0.00523 -0.00203 0.00985
O24 0.00401 -0.05220 0.04974
O25 0.01659 -0.05934 -0.06492
O26 0.06980 -0.12619 -0.00199
O27 0.02568 -0.01105 -0.10467
O28 0.05700 -0.04809 -0.04051
Al1 -0.14466 0.03687 0.02863
Al2 -0.03695 0.04878 -0.06817
Al3 0.02569 -0.03001 -0.03700
Al4 -0.07111 0.06731 0.08294
Al5 -0.07722 0.08581 -0.13548
Al6 -0.05485 -0.00713 -0.06086
Al7 -0.05737 -0.03049 0.02127
Al8 -0.02414 -0.01886 0.01604
Al9 -0.07591 0.04937 -0.05012
Al10 -0.09858 0.07811 0.05318
Al11 -0.06216 0.01187 -0.05286
Al12 0.01891 0.01354 -0.00907
Al13 -0.09260 0.14234 0.13096
Al14 -0.02016 0.09570 -0.10952
Al15 -0.02640 0.05185 0.10094
Al16 -0.06797 0.03603 0.09942
Sc1 -0.08446 0.03676 0.10032
Y1 0.03691 -0.05127 0.06953
Hg1 -0.00806 -0.14168 -0.00006
Hg2 0.01594 -0.01121 -0.04185

strain yy -1%
b1 4×4×3 -0.36516852 129.60530008 129.24013156
b2 4×4×3 0.67464391 140.94815281 141.62279672
b3 4×4×3 0.91043363 135.45604482 136.36647845
stress -1.1345 -4.6272 -0.8880 -0.0615 0.0806 -0.0054
O1 -0.04600 0.00391 -0.07499
O2 -0.00779 0.00600 0.10568
O3 -0.01082 0.03378 -0.05649
O4 -0.00295 0.03817 0.02975
O5 -0.06104 0.09165 -0.11202
O6 -0.03184 -0.05185 0.00955
O7 -0.02185 0.01288 0.02044
O8 -0.06895 -0.00353 0.02105
O9 -0.03669 0.06362 -0.06170
O10 -0.05099 0.03469 -0.02862
O11 -0.00315 -0.21905 -0.01414
O12 -0.05410 0.04852 0.01742
O13 -0.00055 -0.02059 0.06424
O14 -0.03660 -0.02447 -0.06963
O15 -0.10058 0.08739 0.04535
O16 -0.03684 -0.08189 0.07930
O17 -0.02320 -0.05080 0.00093
O18 -0.04299 0.03799 -0.00229
O19 -0.08687 0.17355 0.08091
O20 -0.01126 -0.00992 0.06922
O21 0.01105 -0.01536 -0.01738
O22 -0.06299 0.05965 -0.11309
O23 0.00901 0.01200 -0.00590
O24 -0.00238 0.04787 -0.04947
O25 -0.02068 0.06524 0.06869
O26 -0.08037 0.13944 0.00484
O27 -0.03330 0.01880 0.10513
O28 -0.06292 0.05650 0.04070
Al1 0.15948 -0.04765 -0.03510
Al2 0.03716 -0.04946 0.06945
Al3 -0.03035 0.03489 0.04035
Al4 0.07486 -0.07904 -0.08883
Al5 0.08349 -0.09640 0.14268
Al6 0.05936 0.00673 0.06374
Al7 0.06089 0.02673 -0.02224
Al8 0.02513 0.02180 -0.01443
Al9 0.08210 -0.05649 0.04919
Al10 0.10937 -0.09524 -0.05877
Al11 0.06637 -0.02207 0.06062
Al12 -0.02067 -0.01340 0.01203
Al13 0.10026 -0.16324 -0.14510
Al14 0.02290 -0.10973 0.11625
Al15 0.03103 -0.05739 -0.10727
Al16 0.07394 -0.03843 -0.10183
Sc1 0.09066 -0.03935 -0.10828
Y1 -0.03734 0.05609 -0.07702
Hg1 0.00741 0.16074 -0.00147
Hg2 -0.01840 0.00673 0.04860

strain zz +1%
b1 4×4×3 -0.36531312 129.60530008 129.23998696
b2 4×4×3 0.67325554 140.94815281 141.62140835
b3 4×4×3 0.90979826 135.45604482 136.36584308
stress 0.9290 0.9100 3.8745 -0.0319 -0.0397 0.0197
O1 0.00897 -0.02540 0.15982
O2 -0.01032 -0.03710 0.20744
O3 0.02519 -0.00409 0.10462
O4 -0.00420 -0.00808 -0.08382
O5 -0.05794 -0.00500 0.05085
O6 0.00783 0.00827 -0.09696
O7 0.02090 -0.00210 -0.01818
O8 0.04205 0.04247 0.02296
O9 0.01770 0.00214 0.14268
O10 0.02228 -0.00369 0.12975
O11 0.01779 0.01525 -0.06703
O12 0.00035 0.00827 -0.07841
O13 0.00863 0.01083 -0.08703
O14 0.02052 0.02519 0.08217
O15 0.00289 0.00288 0.00527
O16 -0.02370 0.07003 0.17088
O17 -0.00124 0.01267 -0.00127
O18 -0.02302 0.01407 -0.08650
O19 -0.02323 -0.01060 0.02026
O20 0.00771 -0.02377 -0.08099
O21 0.02001 0.00321 0.00521
O22 -0.05952 -0.00030 0.01943
O23 0.02248 0.02359 0.16906
O24 -0.02736 -0.00840 0.14538
O25 0.00571 -0.05083 -0.00244
O26 0.01764 -0.00096 0.03072
O27 -0.03123 0.00670 -0.17430
O28 0.00562 0.00046 -0.05096
Al1 0.08250 -0.00577 -0.20078
Al2 -0.00162 0.00353 0.04232
Al3 -0.03653 -0.01318 0.05585
Al4 -0.04028 -0.04312 -0.07279
Al5 -0.04836 0.03228 0.09420
Al6 0.02465 0.01433 0.10869
Al7 0.00983 -0.02594 -0.07832
Al8 -0.00272 -0.00828 0.00595
Al9 0.07472 -0.00602 0.08895
Al10 0.10658 -0.03428 -0.10281
Al11 -0.02825 -0.00864 -0.08501
Al12 0.00671 0.03207 0.00135
Al13 -0.06279 -0.08012 -0.12956
Al14 -0.08150 -0.01287 0.10530
Al15 0.01052 0.04965 -0.06802
Al16 -0.03870 0.00590 -0.07734
Sc1 -0.03019 0.00975 -0.15408
Y1 0.00364 0.01058 -0.17876
Hg1 0.03074 0.03277 0.00811
Hg2 0.00854 -0.01835 -0.00184

strain zz -1%
b1 4×4×3 -0.36372241 129.60530008 129.24157766
b2 4×4×3 0.66790617 140.94815281 141.61605898
b3 4×4×3 0.90862247 135.45604482 136.36466729
stress -0.9009 -0.8847 -3.9891 0.0320 0.0469 -0.0205
O1 -0.01054 0.02753 -0.15578
O2 0.01202 0.03920 -0.23048
O3 -0.02993 0.00381 -0.10154
O4 0.00192 0.01081 0.07561
O5 0.05506 0.00410 -0.05187
O6 -0.01351 -0.01015 0.08945
O7 -0.01970 0.00151 0.01641
O8 -0.03981 -0.04135 -0.02138
O9 -0.01655 -0.00285 -0.13254
O10 -0.02260 0.00361 -0.12665
O11 -0.01883 -0.01499 0.06532
O12 -0.00001 -0.00804 0.07602
O13 -0.00519 -0.01209 0.08203
O14 -0.02382 -0.02447 -0.07903
O15 0.00289 -0.00416 -0.00878
O16 0.02834 -0.07578 -0.18564
O17 0.00290 -0.01462 0.00130
O18 0.02562 -0.01423 0.08474
O19 0.02907 0.00820 -0.02458
O20 -0.00350 0.02957 0.06680
O21 -0.01991 -0.00466 -0.00540
O22 0.06055 -0.00003 -0.01810
O23 -0.02435 -0.02460 -0.18600
O24 0.02898 0.00998 -0.14323
O25 -0.00792 0.04990 -0.00264
O26 -0.02138 -0.00420 -0.03154
O27 0.03158 -0.00684 0.16799
O28 -0.00284 -0.00128 0.04973
Al1 -0.08703 0.00680 0.23263
Al2 0.00096 -0.00150 -0.04298
Al3 0.03823 0.01364 -0.06500
Al4 0.04172 0.04554 0.08406
Al5 0.05043 -0.03377 -0.10648
Al6 -0.02875 -0.01607 -0.11689
Al7 -0.01209 0.02629 0.08788
Al8 0.00405 0.01115 -0.00755
Al9 -0.07840 0.00764 -0.09906
Al10 -0.11668 0.03681 0.12324
Al11 0.02518 0.00826 0.07957
Al12 -0.00788 -0.03301 -0.00141
Al13 0.06855 0.08702 0.15672
Al14 0.08727 0.01611 -0.11467
Al15 -0.00997 -0.05109 0.08011
Al16 0.03932 -0.00639 0.09198
Sc1 0.03227 -0.00880 0.16706
Y1 -0.00421 -0.01430 0.19402
Hg1 -0.03307 -0.03608 -0.01118
Hg2 -0.00851 0.01782 -0.00224

strain yz +2%
b1 4×4×3 -0.36391060 129.60530008 129.24138948
b2 4×4×3 0.66780424 140.94815281 141.61595705
b3 4×4×3 0.91008953 135.45604482 136.36613435
stress -0.0889 0.0696 -0.1079 2.2900 0.0404 -0.1137
O1 0.03021 0.22323 -0.05832
O2 0.02952 -0.10699 -0.03863
O3 0.02164 0.14364 -0.02879
O4 0.00578 -0.12133 -0.01349
O5 0.04672 0.22133 -0.01953
O6 0.03395 -0.09787 0.04618
O7 -0.02087 -0.01642 -0.00911
O8 -0.17733 -0.04730 0.09138
O9 -0.05734 0.24155 0.04222
O10 -0.00309 0.07048 -0.00475
O11 -0.00741 0.04740 0.03405
O12 -0.02253 -0.04742 0.01192
O13 -0.02848 -0.22667 0.03199
O14 -0.00060 0.14811 0.03641
O15 -0.04837 -0.10271 0.02180
O16 -0.05696 -0.04402 0.15351
O17 -0.01175 -0.00542 0.02037
O18 -0.06486 -0.03722 0.00899
O19 -0.06129 -0.15284 -0.03074
O20 0.01573 -0.20412 -0.04949
O21 0.00422 0.03457 0.00012
O22 0.08073 0.22395 0.00128
O23 0.01275 0.03170 0.10690
O24 0.00080 0.14169 -0.03279
O25 0.02503 -0.18306 -0.10205
O26 0.06564 -0.00171 -0.01569
O27 -0.03780 -0.30735 0.00722
O28 0.07845 -0.08046 0.01147
Al1 -0.00863 0.10463 -0.02993
Al2 0.01327 -0.11778 0.03169
Al3 0.02881 -0.08389 -0.01117
Al4 0.14267 0.22121 -0.08837
Al5 0.01939 -0.28066 0.05497
Al6 0.03869 -0.13653 0.02499
Al7 -0.00877 0.09106 -0.05416
Al8 0.00535 0.03957 -0.02500
Al9 0.05046 -0.13293 -0.04573
Al10 -0.00742 0.14809 -0.07795
Al11 -0.06625 -0.20220 -0.01264
Al12 -0.07089 -0.02886 0.04765
Al13 0.07566 0.33394 -0.15152
Al14 -0.04945 -0.22504 -0.02171
Al15 0.00351 0.24310 0.10725
Al16 0.00496 0.20938 0.04921
Sc1 -0.00368 0.17087 -0.02664
Y1 -0.03022 0.06563 0.04294
Hg1 0.00577 0.01185 0.02991
Hg2 0.00424 -0.17618 -0.06620

strain yz -2%
b1 4×4×3 -0.36506267 129.60530008 129.24023741
b2 4×4×3 0.67336444 140.94815281 141.62151725
b3 4×4×3 0.90836414 135.45604482 136.36440896
stress 0.1198 -0.1577 0.0199 -2.2960 -0.0289 0.1172
O1 -0.03585 -0.21508 0.04685
O2 -0.03124 0.11810 0.05775
O3 -0.01945 -0.14740 0.02138
O4 -0.01232 0.13162 0.01654
O5 -0.05694 -0.21445 0.00193
O6 -0.04566 0.09360 -0.04152
O7 0.02215 0.01530 0.01931
O8 0.16711 0.04370 -0.08590
O9 0.05294 -0.23550 -0.04449
O10 0.00001 -0.07023 -0.00553
O11 0.00438 -0.05656 -0.03437
O12 0.02270 0.04872 -0.00358
O13 0.02631 0.22849 -0.02571
O14 0.00293 -0.15088 -0.04560
O15 0.04489 0.10678 -0.01852
O16 0.04964 0.03542 -0.13611
O17 0.01460 -0.00206 -0.01535
O18 0.05836 0.04214 -0.01309
O19 0.05934 0.15829 0.03318
O20 -0.01688 0.20865 0.05524
O21 -0.00009 -0.03772 -0.00655
O22 -0.08809 -0.22127 -0.01661
O23 -0.00852 -0.02809 -0.10202
O24 0.00299 -0.13934 0.02391
O25 -0.03232 0.18721 0.11650
O26 -0.07365 -0.00699 0.01267
O27 0.03188 0.30845 -0.00046
O28 -0.08561 0.08234 -0.01440
Al1 0.01084 -0.11154 0.03081
Al2 -0.01013 0.11399 -0.03306
Al3 -0.02906 0.08781 0.00963
Al4 -0.13297 -0.21570 0.08830
Al5 -0.00913 0.26988 -0.04963
Al6 -0.03997 0.13295 -0.03668
Al7 0.00951 -0.09094 0.06442
Al8 -0.00329 -0.03866 0.02430
Al9 -0.05030 0.13304 0.02986
Al10 0.01184 -0.15000 0.07813
Al11 0.07671 0.19596 0.02562
Al12 0.06800 0.02681 -0.04320
Al13 -0.05846 -0.32465 0.13515
Al14 0.05813 0.22807 0.02554
Al15 0.00140 -0.25198 -0.11573
Al16 0.00078 -0.21666 -0.04448
Sc1 0.02453 -0.18092 0.02521
Y1 0.02892 -0.05820 -0.04131
Hg1 -0.00807 -0.02054 -0.03264
Hg2 -0.00294 0.18801 0.06435

strain xz +2%
b1 4×4×3 -0.36650795 129.60530008 129.23879213
b2 4×4×3 0.67292638 140.94815281 141.62107919
b3 4×4×3 0.90639286 135.45604482 136.36243768
stress 0.1984 -0.1367 -0.1378 0.0384 2.3397 -0.1003
O1 0.27776 0.02542 0.02315
O2 0.04949 0.00605 -0.05695
O3 0.10804 -0.01133 0.08470
O4 -0.15519 0.03602 -0.00927
O5 -0.17207 0.04146 -0.12367
O6 -0.17416 0.02260 0.02806
O7 0.07373 -0.00164 0.04266
O8 0.04867 -0.15560 0.08846
O9 0.28785 -0.04650 0.02333
O10 0.12405 -0.01256 0.06763
O11 -0.11020 -0.00900 0.05953
O12 0.01107 -0.01206 0.01906
O13 -0.05497 -0.06010 0.03056
O14 0.06653 -0.03412 0.07153
O15 0.04700 -0.04888 -0.01373
O16 0.07555 -0.05216 -0.09441
O17 0.05734 0.01582 -0.01317
O18 -0.23470 -0.05048 -0.04588
O19 0.07212 -0.05167 -0.05174
O20 -0.14466 0.00822 0.01415
O21 -0.00863 -0.01834 0.06872
O22 -0.12931 0.07052 -0.13704
O23 0.00835 0.01793 0.10593
O24 0.10769 0.02863 -0.05423
O25 -0.10426 0.03100 0.04964
O26 -0.01658 0.07147 0.02615
O27 -0.29362 -0.02454 -0.05694
O28 -0.09133 0.06802 0.01438
Al1 0.34452 0.01599 0.17313
Al2 -0.02570 0.00262 -0.02142
Al3 -0.18690 0.05011 -0.09689
Al4 0.16721 0.10146 -0.09383
Al5 -0.14972 0.02155 -0.17297
Al6 -0.20885 0.00687 0.12298
Al7 0.22681 0.00742 0.01883
Al8 -0.09122 0.00802 -0.04274
Al9 -0.25539 0.04354 0.17770
Al10 0.28994 -0.00745 0.25912
Al11 -0.01899 -0.05607 -0.10270
Al12 0.06006 -0.06080 0.03593
Al13 0.11000 0.04279 -0.13329
Al14 -0.09739 -0.01955 -0.22017
Al15 0.08666 -0.02312 -0.01535
Al16 0.16359 0.04492 -0.08784
Sc1 -0.14522 0.00885 -0.02517
Y1 -0.00172 -0.06800 0.02725
Hg1 0.01993 0.00621 0.01873
Hg2 -0.01319 0.02044 0.01812

strain xz -2%
b1 4×4×3 -0.36261867 129.60530008 129.24268140
b2 4×4×3 0.66822064 140.94815281 141.61637345
b3 4×4×3 0.91201105 135.45604482 136.36805587
stress -0.2804 0.1635 0.0351 -0.0306 -2.3478 0.1006
O1 -0.27756 -0.02575 -0.02914
O2 -0.05149 -0.00528 0.06402
O3 -0.12063 0.01323 -0.08720
O4 0.15394 -0.03815 0.01708
O5 0.18668 -0.04857 0.13049
O6 0.17201 -0.02674 -0.02391
O7 -0.07649 0.00235 -0.04570
O8 -0.04130 0.15201 -0.09685
O9 -0.28437 0.04284 -0.02825
O10 -0.12659 0.01154 -0.08244
O11 0.10440 0.00886 -0.04935
O12 -0.01212 0.01120 -0.02228
O13 0.06852 0.05614 -0.03471
O14 -0.07476 0.03734 -0.07038
O15 -0.03184 0.04405 0.00265
O16 -0.07531 0.05136 0.09110
O17 -0.06109 -0.01325 0.00814
O18 0.24576 0.04364 0.05831
O19 -0.05689 0.04454 0.03762
O20 0.15009 -0.00590 -0.01000
O21 0.00544 0.01964 -0.06444
O22 0.14500 -0.07653 0.14633
O23 0.00013 -0.01710 -0.09059
O24 -0.10671 -0.02608 0.04604
O25 0.09879 -0.03545 -0.05638
O26 0.01314 -0.07735 -0.02722
O27 0.30348 0.02065 0.05922
O28 0.09615 -0.07356 -0.00824
Al1 -0.36864 -0.00587 -0.19353
Al2 0.02643 0.00006 0.01961
Al3 0.19632 -0.05186 0.10029
Al4 -0.16338 -0.09726 0.09967
Al5 0.15237 -0.01966 0.15878
Al6 0.19404 -0.00517 -0.11679
Al7 -0.23552 -0.00663 -0.02241
Al8 0.09553 -0.00826 0.04477
Al9 0.23759 -0.03937 -0.17024
Al10 -0.31037 0.01397 -0.26597
Al11 0.01625 0.06237 0.09578
Al12 -0.06530 0.06187 -0.03977
Al13 -0.11502 -0.03643 0.12975
Al14 0.10699 0.02288 0.20869
Al15 -0.08642 0.02399 0.02668
Al16 -0.16283 -0.04059 0.09818
Sc1 0.12923 0.00048 0.04571
Y1 0.01244 0.06530 -0.01332
Hg1 -0.02127 -0.00929 -0.02038
Hg2 0.01515 -0.02024 -0.01945

strain xy +2%
b1 4×4×3 -0.36384945 129.60530008 129.24145063
b2 4×4×3 0.67442783 140.94815281 141.62258064
b3 4×4×3 0.90939748 135.45604482 136.36544230
stress -0.0343 -0.0214 0.0548 -0.1102 -0.0933 2.9299
O1 0.10158 0.07320 0.04429
O2 0.03040 -0.02699 0.02991
O3 -0.03856 0.00917 0.02415
O4 0.01689 -0.06207 0.04735
O5 0.02790 0.07299 0.00845
O6 0.07213 0.00998 0.01972
O7 0.02390 0.08479 -0.02391
O8 0.03308 0.15706 -0.15073
O9 0.00654 0.07927 -0.04635
O10 0.04675 0.11774 0.00014
O11 -0.04741 0.02482 -0.01229
O12 0.05442 0.10699 -0.02965
O13 0.00709 0.03423 -0.04104
O14 0.00793 0.08106 -0.02508
O15 0.08922 0.25615 -0.04806
O16 -0.00039 0.01343 -0.02349
O17 0.04498 0.04770 0.01370
O18 0.03918 0.08900 -0.05977
O19 0.12946 0.19935 -0.03322
O20 0.02033 0.04738 -0.02601
O21 0.08851 -0.01551 -0.01723
O22 0.07637 0.09724 0.07670
O23 0.04554 -0.03411 0.04078
O24 -0.00064 -0.00824 0.00434
O25 -0.00287 0.03827 0.03704
O26 -0.01816 0.14429 0.07303
O27 0.08571 0.06417 -0.02282
O28 -0.00676 0.12013 0.06659
Al1 -0.12147 -0.30413 0.01593
Al2 0.02286 -0.07397 0.00798
Al3 0.04557 0.08872 0.03899
Al4 -0.11167 -0.15466 0.12037
Al5 -0.10410 -0.13030 0.01881
Al6 -0.02688 -0.15347 0.04719
Al7 -0.01607 -0.16462 0.02367
Al8 0.07120 -0.03333 0.02410
Al9 -0.05033 -0.16931 0.03264
Al10 -0.15497 -0.23087 -0.01548
Al11 -0.00323 -0.13025 -0.03437
Al12 -0.05102 0.06266 -0.05622
Al13 -0.11861 -0.18338 -0.00047
Al14 -0.05684 -0.04898 -0.05169
Al15 -0.15479 -0.04968 -0.03314
Al16 -0.03267 -0.16097 0.00000
Sc1 -0.07847 -0.10872 -0.03898
Y1 -0.00358 0.08153 -0.05416
Hg1 0.01605 0.01803 0.01069
Hg2 -0.00412 0.02416 0.01767

strain xy -2%
b1 4×4×3 -0.36487446 129.60530008 129.24042561
b2 4×4×3 0.66695027 140.94815281 141.61510308
b3 4×4×3 0.90887471 135.45604482 136.36491953
stress -0.0315 -0.0203 -0.0266 0.1207 0.1075 -2.8885
O1 -0.11769 -0.08266 -0.04563
O2 -0.03055 0.02221 -0.02275
O3 0.04868 0.00124 -0.02909
O4 -0.02302 0.05865 -0.04956
O5 -0.03722 -0.07441 -0.01285
O6 -0.08169 -0.01372 -0.02498
O7 -0.01641 -0.08258 0.02660
O8 -0.03769 -0.15808 0.15866
O9 -0.01808 -0.08362 0.04824
O10 -0.04135 -0.11568 -0.00098
O11 0.04859 -0.02276 0.00950
O12 -0.04867 -0.10304 0.03135
O13 -0.01338 -0.04297 0.04261
O14 -0.00576 -0.07682 0.02283
O15 -0.10701 -0.26393 0.05807
O16 -0.00405 -0.01124 0.03126
O17 -0.03807 -0.04385 -0.01280
O18 -0.04694 -0.09542 0.06312
O19 -0.14568 -0.21799 0.04134
O20 -0.03065 -0.05622 0.02827
O21 -0.07932 0.01604 0.01480
O22 -0.08798 -0.10466 -0.08288
O23 -0.04154 0.04485 -0.03439
O24 0.00426 0.00878 -0.00376
O25 0.00054 -0.04182 -0.03489
O26 0.01148 -0.13757 -0.07579
O27 -0.09514 -0.07004 0.02298
O28 0.00151 -0.12493 -0.07306
Al1 0.14591 0.30856 -0.02913
Al2 -0.02294 0.07397 -0.00696
Al3 -0.05567 -0.09199 -0.03562
Al4 0.12332 0.16185 -0.12541
Al5 0.10342 0.13726 -0.01275
Al6 0.04016 0.15365 -0.04099
Al7 0.02537 0.16427 -0.02896
Al8 -0.07242 0.03196 -0.02107
Al9 0.06623 0.17038 -0.02970
Al10 0.17875 0.23966 0.00091
Al11 0.00721 0.13527 0.04221
Al12 0.05084 -0.06107 0.05698
Al13 0.12279 0.19312 -0.00977
Al14 0.05669 0.05322 0.05358
Al15 0.15533 0.05928 0.02765
Al16 0.03759 0.16628 -0.00130
Sc1 0.07767 0.11076 0.04218
Y1 0.00483 -0.08168 0.05266
Hg1 -0.02119 -0.02881 -0.01311
Hg2 0.00887 -0.02375 -0.01760
```

A change of one cycle is a polarisation of one electron's charge times that vector over the volume. For the strain yy the phases change by 0.00128, -0.00837, -0.00252 over 2%. Multiplying by the unstrained vectors, dividing by 501.07 Å³ and by the strain, and taking 1 e/Å² as 16.022 C/m² gives 0.032, -0.093, -0.038 C/m² along x, y and z. Here and below a 3×6 matrix has the polarisation along x, y and z as rows and the strains xx, yy, zz, yz, xz and xy as columns. With the atoms held, and averaged over the symmetry, the piezoelectric tensor e in C/m² is:

```
-0.061   0.032  -0.029   0.009  -0.021   0.000
-0.044  -0.093   0.060  -0.034   0.034   0.043
-0.036  -0.038   0.018   0.013  -0.042   0.004
```

Real atoms don't stay put. The strain's forces on them, Λ, shift them by Φ⁻¹Λ, where Φ is the force constants, and the Born charges turn those shifts into a polarisation. The shifts, in Å for a strain of 1, are the following for one atom of each site, along x, y and z:

| Site | xx | yy | zz | yz | xz | xy |
| --- | --- | --- | --- | --- | --- | --- |
| O1 | 0.07 0.26 0.70 | 0.00 -0.02 0.42 | -0.16 0.24 1.97 | 0.01 1.20 -0.23 | 1.20 -0.04 0.01 | 0.20 0.38 0.42 |
| O2 | -0.35 -0.01 0.30 | -0.41 1.15 -0.45 | 0.31 -0.10 0.05 | -0.12 0.31 -0.32 | 0.68 -0.55 -0.08 | 0.41 -0.40 0.05 |
| O3 | 0.26 -0.06 0.24 | 0.49 -0.55 0.38 | -0.23 -0.05 0.84 | 0.09 0.20 0.11 | -0.06 -0.01 -0.32 | 0.27 0.14 0.29 |
| O4 | -0.34 -0.03 -0.55 | -0.05 -0.68 -0.67 | -0.67 0.03 -0.45 | -0.05 -1.46 -0.74 | -1.23 0.22 0.30 | -0.02 0.00 0.02 |
| O5 | 0.17 -0.25 -0.25 | -0.73 0.07 0.18 | -0.49 -0.05 0.98 | 0.17 1.01 0.14 | 1.04 0.36 -0.46 | -0.24 0.21 0.27 |
| O6 | -0.56 0.39 -0.61 | -0.05 0.18 -0.10 | -0.76 -0.04 -0.52 | 0.35 -1.25 0.15 | -1.19 0.12 0.17 | 0.25 0.06 -0.14 |
| O7 | -0.08 0.24 -0.33 | 0.71 -0.67 -1.30 | 0.47 0.00 -0.41 | 0.09 -0.52 -0.11 | -0.18 0.26 0.80 | 0.55 0.79 -0.52 |
| O8 | -0.11 0.12 -0.46 | 0.12 -0.25 0.22 | 0.49 0.57 0.78 | -0.15 0.79 0.27 | 1.12 -0.22 0.70 | -0.16 0.16 -0.62 |
| O9 | 0.22 -0.17 0.25 | -0.67 -0.38 0.17 | -0.11 -0.01 1.71 | 0.07 1.34 0.29 | 1.34 0.22 0.27 | -0.25 0.05 -0.04 |
| O10 | -0.88 0.17 0.80 | 0.49 -0.82 0.79 | -0.89 0.00 1.18 | 0.00 0.37 -0.12 | 0.50 0.01 -0.26 | 0.57 0.72 0.46 |
| O11 | -0.49 -0.01 -0.88 | -0.74 2.67 -0.72 | -0.13 0.42 -1.71 | -0.53 -0.64 -0.08 | -1.31 -0.06 0.12 | -0.21 0.04 -0.05 |
| O12 | -0.24 0.42 -0.40 | 0.71 -0.38 -0.44 | -0.16 0.52 -0.37 | -0.03 -0.05 0.65 | -0.28 0.01 0.29 | 0.68 0.82 -0.44 |
| O13 | -0.67 -0.08 0.63 | -0.19 -0.26 0.36 | -0.80 -0.05 0.10 | 0.06 -1.27 0.18 | -0.94 0.14 -0.48 | -0.05 -0.22 0.12 |
| O14 | 0.09 0.16 -0.02 | 0.63 -0.32 0.62 | -0.22 -0.02 0.96 | 0.15 0.13 -0.23 | 0.20 0.17 -0.22 | 0.41 0.48 -0.11 |
| O15 | 0.67 -0.17 0.77 | -0.30 -0.17 -0.25 | 0.30 0.25 -0.10 | -0.06 0.90 0.23 | 1.57 -0.06 0.87 | -0.37 0.22 -0.57 |
| O16 | 0.67 0.01 0.58 | 0.06 1.83 0.21 | 1.14 1.08 0.83 | -0.49 0.53 0.38 | 0.58 -0.67 0.05 | -0.48 -0.47 -0.17 |
| O17 | -0.04 0.26 -0.13 | 0.39 0.04 -0.11 | 0.02 0.20 0.17 | -0.01 -0.02 -0.14 | 0.03 0.06 0.21 | 0.38 0.36 0.16 |
| O18 | -0.17 -0.28 -0.47 | 0.25 -0.49 -0.16 | -0.42 -0.37 -1.26 | 0.14 -1.07 -0.59 | -1.43 -0.13 -0.36 | -0.06 -0.14 0.25 |
| O19 | 1.22 -0.16 0.44 | -0.11 -0.17 -0.17 | 0.24 -0.07 -0.27 | -0.18 0.82 -0.32 | 1.26 -0.04 1.19 | -0.12 0.14 -0.06 |
| O20 | -0.25 -0.05 -0.38 | -0.08 -0.52 -0.13 | -0.36 -0.18 -0.63 | 0.14 -1.28 -0.31 | -1.19 0.30 -0.21 | 0.17 0.12 -0.19 |
| O21 | -0.38 0.18 -0.14 | 0.12 -0.39 0.23 | -0.32 -0.12 0.26 | -0.04 0.07 -0.24 | -0.11 -0.10 -0.23 | 0.49 0.10 0.09 |
| O22 | 0.69 0.03 0.14 | -0.65 -0.16 0.81 | -0.69 -0.15 1.61 | -0.02 1.06 -0.01 | 1.35 0.05 -0.74 | -0.20 0.31 0.02 |
| O23 | -0.68 0.62 0.17 | -1.17 -0.13 0.72 | 0.14 0.44 0.40 | -0.37 0.38 0.40 | -0.82 0.02 0.57 | 0.19 -0.47 -0.16 |
| O24 | -0.61 0.03 -0.26 | -0.02 -0.53 0.47 | -0.46 0.06 0.88 | -0.11 0.14 -0.05 | 0.05 0.08 0.17 | 0.31 0.31 -0.20 |
| O25 | 0.57 0.06 -0.16 | -0.05 -0.25 0.44 | -0.47 -0.31 0.07 | 0.09 -1.13 0.16 | -1.48 -0.03 0.15 | 0.18 0.24 -0.03 |
| O26 | 0.22 -0.35 0.66 | -0.25 -0.36 0.19 | 0.25 -0.28 0.61 | 0.23 0.92 -0.77 | 0.86 0.16 -0.61 | -0.14 0.05 0.03 |
| O27 | -0.33 0.09 -0.79 | 0.27 -0.09 -0.46 | -0.30 0.03 -1.79 | 0.23 -1.36 0.23 | -1.68 0.19 0.10 | 0.43 0.15 0.12 |
| O28 | -0.04 0.09 -0.25 | 0.32 -0.60 0.09 | -0.23 -0.11 -0.68 | -0.10 -1.23 0.52 | -1.49 0.16 -0.19 | 0.10 0.04 0.00 |
| Al1 | 0.30 -0.42 0.71 | -0.98 0.08 -0.11 | 0.84 0.07 -0.89 | 0.21 0.83 -0.26 | 1.46 0.09 0.01 | -0.41 -0.68 0.00 |
| Al2 | -0.11 -0.14 0.01 | -0.21 0.22 -0.17 | -0.11 -0.07 0.39 | -0.01 0.28 0.08 | 0.51 0.10 0.14 | 0.24 -0.13 -0.03 |
| Al3 | -0.33 0.29 -0.69 | -0.02 -0.47 -0.47 | -0.49 0.01 0.37 | 0.19 -0.55 -0.16 | -0.47 0.06 -0.12 | 0.08 0.52 0.11 |
| Al4 | -0.18 -0.37 -0.28 | -0.24 -0.05 0.34 | -0.75 -0.40 -1.10 | 0.49 -0.23 -0.47 | -0.65 0.31 0.14 | -0.13 -0.58 0.89 |
| Al5 | 0.94 -0.31 0.33 | -0.78 0.73 -0.92 | -0.40 0.09 0.93 | 0.12 0.03 0.39 | 0.39 0.31 -0.86 | -0.32 -0.17 0.19 |
| Al6 | -0.04 0.07 -0.47 | -0.98 -0.46 0.38 | 0.41 0.27 0.37 | 0.09 0.31 0.44 | 0.48 0.02 0.53 | -0.35 -0.24 -0.08 |
| Al7 | -0.21 0.22 0.54 | -0.28 -0.42 0.03 | -0.43 0.00 -0.53 | 0.11 -0.41 -0.36 | -0.36 0.06 -0.50 | 0.10 -0.37 -0.16 |
| Al8 | 0.12 0.22 -0.40 | -0.20 -0.28 0.24 | -0.36 0.03 0.13 | 0.07 -0.32 -0.18 | -0.68 0.06 0.08 | 0.47 0.08 -0.18 |
| Al9 | 0.90 -0.30 -1.10 | -0.63 0.35 0.23 | 1.07 -0.03 0.08 | 0.04 0.54 -0.31 | -0.16 0.25 0.83 | -0.05 -0.02 0.52 |
| Al10 | 0.98 -0.32 0.96 | -0.68 0.44 0.45 | 0.75 0.05 0.03 | -0.11 1.30 0.05 | 1.22 -0.11 0.58 | -0.54 -0.44 -0.14 |
| Al11 | -0.22 -0.22 0.04 | -0.85 -0.02 -0.21 | -0.44 -0.09 -1.11 | -0.55 -1.23 0.01 | -1.25 -0.21 -0.31 | 0.10 -0.52 0.04 |
| Al12 | -0.22 -0.16 -0.12 | 0.02 -0.31 -0.27 | -0.14 0.12 -0.20 | -0.13 -0.56 0.05 | -0.55 0.06 -0.04 | -0.01 0.15 -0.31 |
| Al13 | 1.50 -0.34 0.19 | -0.85 0.52 1.06 | 0.28 -0.27 -0.20 | -0.08 1.22 -0.04 | 0.59 0.17 0.35 | -0.28 -0.11 -0.29 |
| Al14 | 0.90 0.03 0.54 | -0.17 0.38 -0.42 | -0.70 -0.38 1.02 | -0.10 0.16 -0.47 | 0.41 -0.15 -0.87 | -0.26 -0.18 -0.56 |
| Al15 | -0.08 -0.17 -0.30 | -0.19 0.56 0.74 | -0.65 0.32 -0.87 | -0.17 -0.15 0.54 | -0.57 -0.03 0.20 | -0.32 0.11 -0.40 |
| Al16 | -0.20 -0.38 0.52 | -0.42 -0.70 0.45 | -0.76 -0.39 -0.29 | 0.17 -0.45 0.33 | -0.54 0.51 -0.86 | -0.16 -0.74 0.73 |
| Sc1 | -0.38 -0.11 -0.25 | -1.22 1.15 -0.10 | -1.26 0.30 -1.15 | -0.30 0.71 -0.39 | -0.98 -0.53 -0.25 | -0.54 -0.56 -0.03 |
| Y1 | 0.13 0.07 -0.29 | 0.73 1.19 1.09 | 0.30 -0.13 -1.59 | -0.85 1.32 0.59 | -0.24 -0.85 -0.20 | 0.06 -0.25 -0.35 |
| Hg1 | -1.77 0.70 1.48 | 7.46 -1.95 -1.33 | 5.88 -1.17 -0.61 | 0.62 -0.77 2.05 | 3.28 -0.80 -0.13 | -0.57 -0.03 0.62 |
| Hg2 | -0.67 0.13 -1.03 | 1.38 1.30 -2.37 | 1.47 -0.28 0.00 | 0.61 -0.94 -1.33 | -0.28 0.05 -0.55 | -0.36 -0.04 0.42 |

They add this to e, in C/m²:

```
 0.358  -0.370   0.203  -0.055   0.078  -0.465
-0.259   0.529  -0.162   0.267   0.024  -0.661
 0.028  -0.138  -0.894   0.020  -0.274   0.115
```

So the whole tensor is:

```
 0.297  -0.338   0.174  -0.046   0.057  -0.465
-0.303   0.436  -0.102   0.233   0.057  -0.617
-0.008  -0.176  -0.876   0.033  -0.317   0.119
```

Its largest entry has a size of 0.88 ± 0.01 C/m². Worked out again, it changes by 0.007 with every frequency raised by 0.32%, as the tests moved the first frozen mode, with its noise added in quadrature; by 0.001 with the Born charges raised by the program's estimate of their error. In quadrature those give 0.008. With the field's response in HSE06 instead it is 0.88 C/m², which the error bar leaves out.

The same shifts lower the elastic constants by ΛᵀΦ⁻¹Λ/V, from a mean of 411.8 GPa for C₁₁, C₂₂ and C₃₃ with the atoms held to 310.6. At zero field, in GPa, they are:

```
326.9  123.0   79.3   -2.4    5.9   -0.8
123.0  345.6   75.9    7.6  -12.4   -1.0
 79.3   75.9  259.2   -4.0  -13.7   -2.5
 -2.4    7.6   -4.0   47.3    2.9   -1.8
  5.9  -12.4  -13.7    2.9   44.9   -1.1
 -0.8   -1.0   -2.5   -1.8   -1.1  109.1
```

The response to a stress is d = e C⁻¹, in pC/N:

```
 1.29  -1.56   0.73  -0.81   0.83  -4.26
-1.53   1.83  -0.37   4.22   1.46  -5.58
 1.28  -0.40  -4.08   1.04  -8.62   0.94
```

Over all directions, the largest longitudinal coefficient, the charge on two faces for a force across them, is 5.5 ± 0.1 pC/N, along (-0.32, 0.03, -0.95). Worked out again, it changes by 0.09 with every frequency raised by 0.32%, as the tests moved the first frozen mode, with its noise added in quadrature; by 0.01 with the Born charges raised by the program's estimate of their error. In quadrature those give 0.09. With the field's response in HSE06 instead it is 5.5 pC/N, which the error bar leaves out. The strained cells' mesh, cutoff and step weren't tested, and aren't in these error bars. In Kelvin's form, which doubles the shear constants, the lowest eigenvalue of the elastic constants is 81.6 GPa.

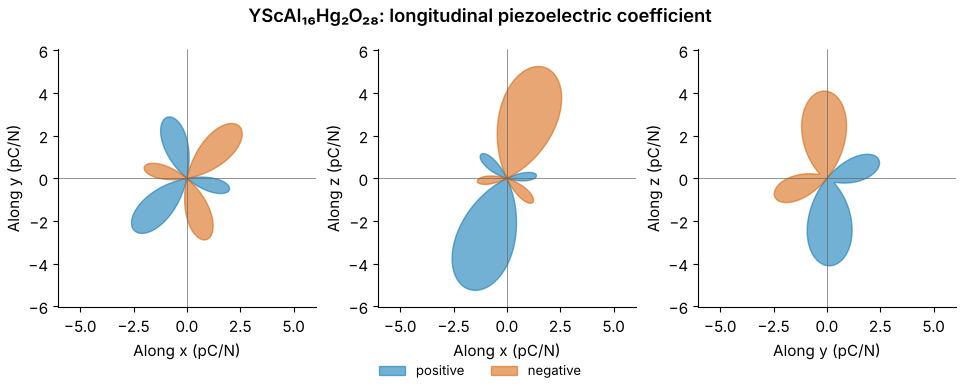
The longitudinal piezoelectric coefficient of polymorph F2 of YScAl16Hg2O28 in the three Cartesian planes. The distance from the centre is its size along that direction, and the colour its sign. A plane that looks empty has almost none.

## Polarisation

The point group 1 is polar. A polarisation has a meaning only against a non-polar reference, and no centrosymmetric arrangement was found in this cell, so none is given.

## Second harmonics

Third-order perturbation theory in r²SCAN gives the electrons' static second-order susceptibility, half of which is the second-harmonic tensor. In pm/V, with the harmonic's polarisation as rows and the pump's pairs xx, yy, zz, yz, xz and xy as columns, it returned the susceptibility:

```
 0.8018  -1.9747   1.2863   0.4858   0.7535   2.5318
 2.5318   3.7066  -0.9307  -1.6762   0.4858  -1.9747
 0.7535  -1.6762   2.0949  -0.9307   1.2863   0.4858
```

Halved and averaged over the symmetry, that is:

```
 0.401  -0.987   0.643   0.243   0.377   1.266
 1.266   1.853  -0.465  -0.838   0.243  -0.987
 0.377  -0.838   1.047  -0.465   0.643   0.243
```

The largest static second-harmonic coefficient is d₂₂ = 1.8533 ± 0.0009 pm/V, and the root mean square for a powder is 1.58. That error bar is the program's own estimate, and leaves out the cutoff and the relaxation's tolerance, which can matter more. These are the limits at long wavelength. The indices' dispersion, which decides whether the phases can be matched, isn't included.

The error bars are numerical, and rounded up. They leave out the functional's own error, which is usually the larger, and all effects of temperature.

These are this log's own runs. The modes and the unstrained crystal's tensors are from those of the earlier logs, whose wall times name their builds.

```
Our DFT code, r²SCAN+rVV10, the stress and forces of a strained cell: 48 atoms (P1 at rest), 4×4×3 k-points, 500 eV, 14 s (median of 12 runs) on one NVIDIA H100 GPU
```

## Limits

All values are at 0 K, for a single domain.
